# The orderings of KRbTlV3Cl9 on framework F2

The nominal charges in KRbTlV3Cl9 are K +1, Rb +1, Tl +1, V +2 and Cl -1. This lists ways in which its elements can be arranged on one framework, each relaxed, atoms and cell together. These energies come from a learned interatomic potential, not from DFT, and are for static structures at zero pressure.

Framework F2 was taken from state S32. In its cell of 60 atoms, K, Rb and Tl share sites, which gives 34650 arrangements. With the shared sites taken as alike it has space group P21/m, and 4 symmetry operations map the cell on itself. 1912 distinct ones were relaxed. A lattice cluster expansion proposed most of them, by importance sampling, but every energy is the potential's own.

The mean cell, in Å and degrees: a 6.044, b 6.904, c 35.590, α 90.0, β 85.1, γ 89.9
Its other atoms, in fractional coordinates:
V 0.035 0.167 0.000
V 0.535 0.167 0.000
V 0.883 0.167 0.333
V 0.383 0.167 0.333
V 0.095 0.666 0.166
V 0.595 0.666 0.166
V 0.939 0.666 0.500
V 0.439 0.666 0.500
V 0.985 0.667 0.833
V 0.485 0.667 0.833
V 0.965 0.166 0.666
V 0.465 0.166 0.666
Cl 0.270 0.414 0.027
Cl 0.704 0.908 0.471
Cl 0.270 0.925 0.028
Cl 0.704 0.418 0.473
Cl 0.756 0.172 0.055
Cl 0.218 0.660 0.445
Cl 0.119 0.414 0.360
Cl 0.646 0.408 0.304
Cl 0.118 0.926 0.362
Cl 0.646 0.920 0.306
Cl 0.604 0.173 0.388
Cl 0.159 0.162 0.278
Cl 0.332 0.914 0.193
Cl 0.860 0.908 0.138
Cl 0.332 0.425 0.195
Cl 0.860 0.419 0.139
Cl 0.819 0.672 0.221
Cl 0.374 0.661 0.111
Cl 0.174 0.914 0.527
Cl 0.801 0.409 0.971
Cl 0.173 0.426 0.529
Cl 0.800 0.920 0.973
Cl 0.659 0.673 0.555
Cl 0.315 0.162 0.945
Cl 0.220 0.913 0.860
Cl 0.750 0.910 0.805
Cl 0.220 0.424 0.861
Cl 0.751 0.421 0.806
Cl 0.706 0.670 0.888
Cl 0.265 0.663 0.778
Cl 0.200 0.414 0.693
Cl 0.730 0.409 0.638
Cl 0.199 0.924 0.695
Cl 0.730 0.919 0.639
Cl 0.685 0.171 0.721
Cl 0.245 0.161 0.611
The shared sites:
1 0.164 0.166 0.446
2 0.667 0.667 0.388
3 0.216 0.667 0.278
4 0.760 0.166 0.221
5 0.707 0.166 0.555
6 0.222 0.167 0.778
7 0.202 0.667 0.612
8 0.726 0.667 0.721
9 0.816 0.667 0.054
10 0.310 0.167 0.112
11 0.260 0.667 0.945
12 0.761 0.167 0.888

Each line gives the elements on the shared sites in that order, the space group before relaxing if it isn't P1, the number of arrangements that symmetry makes the same as this one, the relaxed volume in Å³/atom, and the energy in meV per atom above the lowest state of KRbTlV3Cl9 that the search found. These are the 100 lowest of the 1912, in no order.

Rb Tl K K Tl Rb Tl Rb K K Rb Tl, Pm, ×2, 24.62, +0.3
K K K K Rb Rb Rb Tl Tl Rb Tl Tl, Pm, ×2, 24.62, +0.3
Rb Tl K K Rb Tl Tl Rb K K Tl Rb, Pm, ×2, 24.62, +0.4
K K Tl Tl Rb Tl Rb Tl K K Rb Rb, P21/m, ×1, 24.66, +0.4
Tl K K K Rb Rb Rb Rb K Tl Tl Tl, Pm, ×2, 24.65, +0.5
K K K K Tl Rb Rb Tl Rb Tl Tl Rb, Pm, ×2, 24.62, +0.5
Rb Tl Tl Rb Tl K Tl K K K Rb Rb, Pm, ×2, 24.63, +0.6
K Tl K K Rb Rb Rb Rb Tl K Tl Tl, Pm, ×2, 24.64, +0.5
Rb Tl K K Rb K Rb K Tl Rb Tl Tl, Pm, ×2, 24.62, +0.6
K K K K Rb Rb Rb Tl Rb Tl Tl Tl, Pm, ×2, 24.63, +0.3
Rb Rb K K Tl Tl Tl Rb K K Tl Rb, Pm, ×2, 24.62, +0.4
K K K K Rb Rb Rb Tl Tl Tl Rb Tl, Pm, ×2, 24.63, +0.3
Tl Tl K K Rb Rb Tl Tl K K Rb Rb, Pm, ×2, 24.64, +0.4
Tl Rb K K Tl Rb Rb Tl K K Rb Tl, Pm, ×2, 24.62, +0.5
Tl Tl Rb Rb Rb K Rb K K K Tl Tl, Pm, ×2, 24.64, +0.6
Tl Rb K K Tl Rb Tl Tl K K Rb Rb, Pm, ×2, 24.62, +0.4
K K K K Tl Tl Rb Tl Rb Rb Tl Rb, Pm, ×2, 24.62, +0.5
K K K K Rb Rb Rb Rb Tl Tl Tl Tl, Pm, ×2, 24.67, +0.1
K K K K Tl Tl Tl Rb Rb Rb Rb Tl, Pm, ×2, 24.67, +0.4
Tl K K K Rb Rb Rb Rb Tl Tl Tl K, Pm, ×2, 24.64, +0.5
Tl Rb K K Rb Rb Tl Rb K K Tl Tl, Pm, ×2, 24.62, +0.4
K K K Tl Rb Rb Rb Rb Tl Tl K Tl, Pm, ×2, 24.65, +0.6
K K K K Rb Rb Tl Rb Tl Tl Tl Rb, Pm, ×2, 24.63, +0.4
Tl Rb Tl Tl Rb K Rb K K K Rb Tl, Pm, ×2, 24.63, +0.5
Tl Tl Tl Tl Rb K Rb K K K Rb Rb, Pm, ×2, 24.64, +0.3
Tl Tl K K Rb K Tl K Tl Rb Rb Rb, Pm, ×2, 24.63, +0.6
K Tl K Tl Rb Tl Rb Tl K K Rb Rb, Pm, ×2, 24.66, +0.6
K K K K Tl Rb Rb Rb Tl Tl Tl Rb, Pm, ×2, 24.64, +0.4
Tl Tl K K Rb K Rb K Rb Tl Rb Tl, Pm, ×2, 24.63, +0.5
Rb Tl Tl Tl Tl Rb Rb Rb K K K K, Pm, ×2, 24.64, +0.6
K K K Tl Rb Rb Rb Rb Tl K Tl Tl, Pm, ×2, 24.65, +0.5
Rb Rb K K Rb Tl Tl Tl K K Rb Tl, Pm, ×2, 24.62, +0.5
Rb Tl K K Rb Tl Tl Tl K K Rb Rb, Pm, ×2, 24.62, +0.4
Tl Tl K K K Rb K Rb Tl Rb Tl Rb, Pm, ×2, 24.64, +0.6
K K Tl Tl Rb Tl Rb Rb K K Tl Rb, Pm, ×2, 24.65, +0.5
K K Rb Rb Rb Tl Rb Tl K K Tl Tl, Pm, ×2, 24.65, +0.4
Rb Rb K K Tl Tl Rb Tl K K Rb Tl, Pm, ×2, 24.62, +0.4
Rb Tl K K Tl Tl Rb Tl K K Rb Rb, Pm, ×2, 24.62, +0.3
K K K K Rb Tl Rb Rb Rb Tl Tl Tl, Pm, ×2, 24.63, +0.3
K K K K Rb Tl Tl Rb Rb Tl Tl Rb, Pm, ×2, 24.62, +0.4
Rb Rb K K Tl Tl Tl Tl K K Rb Rb, Pm, ×2, 24.63, +0.3
K K Rb Tl Rb Tl Rb Tl K K Rb Tl, Pm, ×2, 24.64, +0.5
K K K K Tl Tl Rb Rb Rb Tl Tl Rb, Pm, ×2, 24.62, +0.5
Tl K K K Rb Rb Rb Tl Tl K Tl Rb, Pm, ×2, 24.64, +0.6
K K K K Tl Rb Tl Rb Rb Tl Rb Tl, Pm, ×2, 24.66, +0.4
Tl Tl K K Rb Tl Tl Rb Rb Rb K K, Pm, ×2, 24.61, +0.5
K K Rb Rb Rb K Tl K Tl Tl Rb Tl, Pm, ×2, 24.64, +0.6
K K K K Tl Rb Tl Tl Rb Rb Tl Rb, Pm, ×2, 24.63, +0.6
Tl Rb K K Rb Tl Tl Tl K K Rb Rb, Pm, ×2, 24.62, +0.3
K K K Tl Rb Rb Rb Rb Tl Tl Tl K, Pm, ×2, 24.65, +0.5
Tl Rb K K Rb Rb Rb Tl K K Tl Tl, Pm, ×2, 24.62, +0.4
Tl K K K Rb Rb Rb Rb Tl Tl K Tl, Pm, ×2, 24.65, +0.6
K K K K Rb Rb Rb Tl Tl Tl Tl Rb, Pm, ×2, 24.63, +0.3
Tl Tl Rb Tl Rb K Rb K K K Tl Rb, Pm, ×2, 24.64, +0.5
Tl Tl K K Rb Tl Rb Tl K K Rb Rb, Pm, ×2, 24.63, +0.2
Rb Tl Tl Tl Rb Rb Rb Tl K K K K, Pm, ×2, 24.66, +0.6
Rb Tl K K K Rb K Rb Rb Tl Tl Tl, Pm, ×2, 24.62, +0.5
Tl K K Tl Tl Rb Tl Rb K K Rb Rb, Pm, ×2, 24.65, +0.6
K K K K Rb Tl Rb Tl Tl Rb Tl Rb, Pm, ×2, 24.63, +0.4
K K K K Tl Rb Tl Tl Rb Tl Rb Rb, Pm, ×2, 24.65, +0.5
Tl K K K Rb Rb Rb Rb Tl K Tl Tl, Pm, ×2, 24.65, +0.4
K K Tl Rb K Tl K Tl Rb Rb Tl Rb, Pm, ×2, 24.65, +0.6
K K Tl K Rb Rb Rb Rb Tl Tl Tl K, Pm, ×2, 24.65, +0.6
K K Tl Rb K Rb K Tl Tl Tl Rb Rb, Pm, ×2, 24.66, +0.5
K K Rb Tl Tl Tl Tl Rb K K Rb Rb, Pm, ×2, 24.65, +0.6
Tl Tl Rb Rb K Rb K Rb K K Tl Tl, Pm, ×2, 24.65, +0.6
Rb Tl K K Tl Tl Rb Rb K K Rb Tl, Pm, ×2, 24.62, +0.5
K K Tl Tl K Tl K Tl Rb Rb Rb Rb, Pm, ×2, 24.68, +0.5
Tl Rb Tl K Rb Rb Rb Tl K K K Tl, Pm, ×2, 24.69, +0.6
K Tl Tl Tl Rb K Rb K K Tl Rb Rb, P21/m, ×1, 24.65, +0.6
K Tl K K Rb Rb Rb Rb K Tl Tl Tl, Pm, ×2, 24.64, +0.6
K K K K Tl Rb Rb Rb Tl Rb Tl Tl, Pm, ×2, 24.63, +0.4
Tl Tl K K K Rb K Rb Rb Tl Rb Tl, Pm, ×2, 24.64, +0.6
K K Tl Rb Rb K Rb K Tl Rb Tl Tl, Pm, ×2, 24.64, +0.6
Tl K Tl K Rb Tl Rb Tl K K Rb Rb, Pm, ×2, 24.65, +0.5
K K K Tl Rb Rb Rb Rb K Tl Tl Tl, Pm, ×2, 24.66, +0.6
K K K K Rb Rb Tl Rb Tl Rb Tl Tl, Pm, ×2, 24.63, +0.4
K K Tl Tl Rb Rb Rb Rb K K Tl Tl, Pm, ×2, 24.66, +0.5
Tl Tl K K Rb K Rb K Tl Tl Rb Rb, P21/m, ×1, 24.64, +0.4
K K K K Tl Rb Rb Rb Rb Tl Tl Tl, Pm, ×2, 24.64, +0.4
K Tl K K Rb Tl Rb Tl Tl K Rb Rb, Pm, ×2, 24.64, +0.5
K K Tl Tl Rb K Rb K Tl Rb Rb Tl, Pm, ×2, 24.63, +0.5
K K Rb Tl Rb Rb Tl Rb Tl Tl K K, Pm, ×2, 24.64, +0.6
Rb Rb K K Rb Tl Tl Tl K K Tl Rb, Pm, ×2, 24.63, +0.4
Tl Tl K K K Rb K Rb Tl Rb Rb Tl, Pm, ×2, 24.63, +0.5
K K K K Tl Rb Tl Rb Tl Rb Tl Rb, Pm, ×2, 24.63, +0.5
K K Rb Rb K Rb K Tl Tl Tl Rb Tl, Pm, ×2, 24.64, +0.6
Rb Rb K K Tl Tl Tl Rb Rb Tl K K, Pm, ×2, 24.61, +0.6
K K K K Rb Rb Tl Rb Tl Tl Rb Tl, Pm, ×2, 24.63, +0.4
Rb Tl K K Tl Rb K Rb Tl K Rb Tl, Pm, ×2, 24.64, +0.6
K K Tl K Rb Rb Rb Rb K Tl Tl Tl, Pm, ×2, 24.65, +0.6
K K K K Rb Tl Rb Rb Tl Tl Tl Rb, Pm, ×2, 24.63, +0.3
Rb Rb Tl Tl K Rb K Rb Tl Tl K K, Pm, ×2, 24.62, +0.5
K K K K Tl Rb Rb Rb Tl Tl Rb Tl, Pm, ×2, 24.63, +0.4
K K K K Rb Tl Tl Rb Rb Rb Tl Tl, Pm, ×2, 24.63, +0.4
Tl Rb K K Tl Tl Rb Rb K K Tl Rb, Pm, ×2, 24.62, +0.5
Tl Tl K K Rb Tl Rb Rb K K Tl Rb, Pm, ×2, 24.63, +0.3
K Tl K K Rb Rb Rb Rb Tl Tl Tl K, Pm, ×2, 24.64, +0.6
Tl Rb Tl Rb Tl K Tl K K K Rb Rb, Pm, ×2, 24.63, +0.5
K K K Tl K Tl Tl Tl Rb Rb Rb Rb, Pm, ×2, 24.70, +0.5

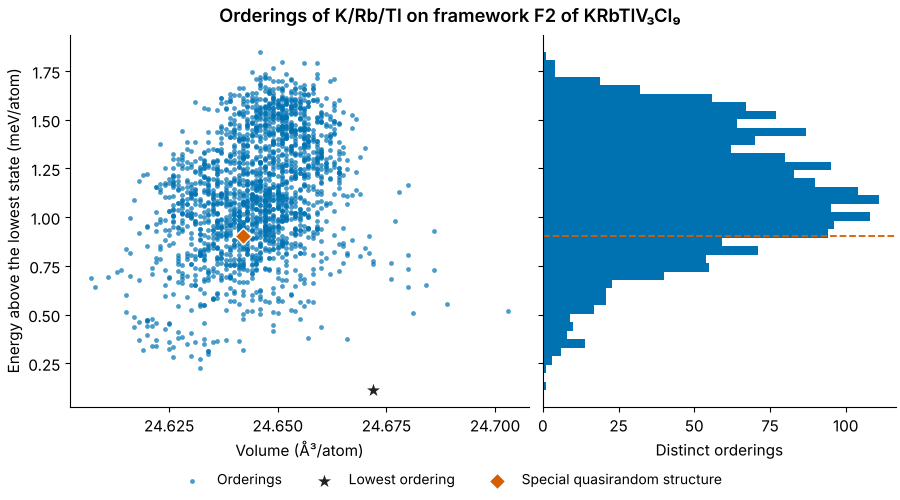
A sample of 1,912 orderings of K/Rb/Tl in the 60-atom cell of framework F2, weighted towards low energies, lies from +0.1 to +1.8 meV/atom once relaxed. The special quasirandom structure lies at +0.9.
